# Photoelasticity: Sr2CdSi6Pb3O18, polymorph F1

The nominal charges in Sr2CdSi6Pb3O18 are Sr +2, Cd +2, Si +4, Pb +2 and O -2.

## Ordering F1-1 (P-1)

It stands for 58% of the polymorph at 300 K. Its modes are its own, so what follows isn't averaged with other orderings.

The modes are from r²SCAN+rVV10, and the response to a field from r²SCAN, in our DFT code.

A strain changes the refractive indices. The photoelastic tensor p is the slope of the inverse of ε∞ against the strain.

The relaxed cell was strained in each of the six ways, in both senses, with the atoms held at their fractional places. The stress in GPa, positive in tension, and the forces in eV/Å are from r²SCAN+rVV10 on a mesh of 4×3×3 k-points. ε∞ is from r²SCAN on a mesh of 3×2×2. Shears are engineering strains, and tensors are listed as xx, yy, zz, yz, xz and xy. Our DFT code returned:

```
strain xx +1%
stress 2.9554 0.7967 0.7917 0.1708 0.0016 -0.0270
ε∞ 3.451708 3.315757 3.223648 0.021897 0.008561 0.022107
O1 -0.02187 0.16749 0.14484
O2 0.02187 -0.16749 -0.14484
O3 0.21092 0.09749 0.12147
O4 0.00883 -0.01260 -0.03162
O5 -0.22989 0.09789 0.13175
O6 -0.21092 -0.09749 -0.12147
O7 0.02813 -0.02568 0.00912
O8 0.26703 -0.11277 -0.12429
O9 0.20346 0.09601 0.03166
O10 -0.20346 -0.09601 -0.03166
O11 -0.22138 0.10595 0.03576
O12 0.01899 0.03010 -0.01235
O13 0.04195 0.02299 -0.01836
O14 -0.01977 0.01395 -0.00873
O15 -0.01658 -0.01706 -0.00070
O16 -0.00883 0.01260 0.03162
O17 -0.01899 -0.03010 0.01235
O18 0.23494 -0.12052 -0.02374
O19 -0.01377 0.15149 0.14407
O20 0.01377 -0.15149 -0.14407
O21 0.20896 0.11206 0.08868
O22 -0.01141 -0.01307 -0.03064
O23 -0.26703 0.11277 0.12429
O24 -0.20896 -0.11206 -0.08868
O25 0.01977 -0.01395 0.00873
O26 0.22989 -0.09789 -0.13175
O27 0.22437 0.11520 0.02887
O28 -0.22437 -0.11520 -0.02887
O29 -0.23494 0.12052 0.02374
O30 -0.00993 0.03460 -0.00459
O31 0.01658 0.01706 0.00070
O32 -0.02813 0.02568 -0.00912
O33 -0.04195 -0.02299 0.01836
O34 0.01141 0.01307 0.03064
O35 0.00993 -0.03460 0.00459
O36 0.22138 -0.10595 -0.03576
Si1 0.03863 -0.16434 -0.12941
Si2 -0.00513 -0.15441 -0.14817
Si3 0.00292 -0.17703 -0.08929
Si4 -0.00292 0.17703 0.08929
Si5 -0.08384 0.18126 0.11734
Si6 0.01936 0.18357 0.16204
Si7 0.08384 -0.18126 -0.11734
Si8 -0.01936 -0.18357 -0.16204
Si9 0.02646 -0.18074 -0.06497
Si10 -0.02646 0.18074 0.06497
Si11 -0.03863 0.16434 0.12941
Si12 0.00513 0.15441 0.14817
Sr1 0.02583 -0.00086 -0.00746
Sr2 -0.02583 0.00086 0.00746
Sr3 0.00157 0.01397 -0.00390
Sr4 -0.00157 -0.01397 0.00390
Cd1 -0.00382 0.02821 -0.01544
Cd2 0.00382 -0.02821 0.01544
Pb1 -0.00663 -0.02895 0.07091
Pb2 0.00645 0.04647 -0.07339
Pb3 -0.00645 -0.04647 0.07339
Pb4 0.00663 0.02895 -0.07091
Pb5 0.06493 0.01312 -0.01052
Pb6 -0.06493 -0.01312 0.01052

strain xx -1%
stress -3.1448 -0.8441 -0.8437 -0.1844 -0.0020 0.0320
ε∞ 3.442237 3.316583 3.235461 0.017905 0.008743 0.022524
O1 0.02495 -0.18344 -0.15816
O2 -0.02495 0.18344 0.15816
O3 -0.22094 -0.10551 -0.13026
O4 -0.00965 0.01043 0.03453
O5 0.24365 -0.10453 -0.14072
O6 0.22094 0.10551 0.13026
O7 -0.02545 0.03027 -0.01403
O8 -0.28275 0.12058 0.13382
O9 -0.21556 -0.10344 -0.03589
O10 0.21556 0.10344 0.03589
O11 0.23524 -0.11467 -0.03905
O12 -0.02034 -0.03273 0.01801
O13 -0.04243 -0.02734 0.02286
O14 0.01609 -0.01721 0.01200
O15 0.01355 0.01984 -0.00181
O16 0.00965 -0.01043 -0.03453
O17 0.02034 0.03273 -0.01801
O18 -0.24898 0.12839 0.02592
O19 0.01578 -0.16643 -0.15694
O20 -0.01578 0.16643 0.15694
O21 -0.21905 -0.11973 -0.09678
O22 0.01242 0.01051 0.03407
O23 0.28275 -0.12058 -0.13382
O24 0.21905 0.11973 0.09678
O25 -0.01609 0.01721 -0.01200
O26 -0.24365 0.10453 0.14072
O27 -0.23803 -0.12340 -0.03322
O28 0.23803 0.12340 0.03322
O29 0.24898 -0.12839 -0.02592
O30 0.00975 -0.03729 0.00961
O31 -0.01355 -0.01984 0.00181
O32 0.02545 -0.03027 0.01403
O33 0.04243 0.02734 -0.02286
O34 -0.01242 -0.01051 -0.03407
O35 -0.00975 0.03729 -0.00961
O36 -0.23524 0.11467 0.03905
Si1 -0.04621 0.18235 0.14578
Si2 0.00916 0.17076 0.16414
Si3 -0.00422 0.19106 0.09869
Si4 0.00422 -0.19106 -0.09869
Si5 0.09305 -0.19868 -0.13309
Si6 -0.02181 -0.20038 -0.17955
Si7 -0.09305 0.19868 0.13309
Si8 0.02181 0.20038 0.17955
Si9 -0.02979 0.19523 0.07199
Si10 0.02979 -0.19523 -0.07199
Si11 0.04621 -0.18235 -0.14578
Si12 -0.00916 -0.17076 -0.16414
Sr1 -0.02817 -0.00032 0.00898
Sr2 0.02817 0.00032 -0.00898
Sr3 -0.00276 -0.01570 0.00306
Sr4 0.00276 0.01570 -0.00306
Cd1 0.00202 -0.03021 0.01708
Cd2 -0.00202 0.03021 -0.01708
Pb1 0.00853 0.03595 -0.07657
Pb2 -0.00814 -0.05399 0.07714
Pb3 0.00814 0.05399 -0.07714
Pb4 -0.00853 -0.03595 0.07657
Pb5 -0.06976 -0.01157 0.00882
Pb6 0.06976 0.01157 -0.00882

strain yy +1%
stress 0.8026 2.9249 0.6573 -0.1774 0.0216 0.0120
ε∞ 3.444060 3.318450 3.220776 0.014489 0.008609 0.022508
O1 0.00541 0.13742 0.02128
O2 -0.00541 -0.13742 -0.02128
O3 0.03003 0.01902 -0.00701
O4 -0.01392 -0.23812 0.18285
O5 -0.03303 0.05440 0.00573
O6 -0.03003 -0.01902 0.00701
O7 0.00130 0.02499 0.02065
O8 0.05364 -0.05714 -0.01436
O9 0.04366 -0.24358 0.08071
O10 -0.04366 0.24358 -0.08071
O11 -0.02159 -0.29102 0.06443
O12 0.00016 0.00245 -0.01525
O13 0.01039 -0.05616 -0.01793
O14 0.00282 -0.04205 -0.00411
O15 -0.00272 0.04123 -0.00690
O16 0.01392 0.23812 -0.18285
O17 -0.00016 -0.00245 0.01525
O18 0.01932 0.30257 -0.07377
O19 0.00637 0.12935 0.02119
O20 -0.00637 -0.12935 -0.02119
O21 0.05219 0.06579 0.02533
O22 0.00692 -0.25750 0.16986
O23 -0.05364 0.05714 0.01436
O24 -0.05219 -0.06579 -0.02533
O25 -0.00282 0.04205 0.00411
O26 0.03303 -0.05440 -0.00573
O27 0.02787 -0.29746 0.05986
O28 -0.02787 0.29746 -0.05986
O29 -0.01932 -0.30257 0.07377
O30 -0.00642 -0.01030 -0.02046
O31 0.00272 -0.04123 0.00690
O32 -0.00130 -0.02499 -0.02065
O33 -0.01039 0.05616 0.01793
O34 -0.00692 0.25750 -0.16986
O35 0.00642 0.01030 0.02046
O36 0.02159 0.29102 -0.06443
Si1 0.02921 0.30080 -0.03898
Si2 -0.04068 0.27995 -0.03110
Si3 0.00142 0.09290 -0.20223
Si4 -0.00142 -0.09290 0.20223
Si5 -0.01951 -0.23981 0.07688
Si6 0.04044 -0.24459 0.05856
Si7 0.01951 0.23981 -0.07688
Si8 -0.04044 0.24459 -0.05856
Si9 -0.00608 0.06544 -0.18926
Si10 0.00608 -0.06544 0.18926
Si11 -0.02921 -0.30080 0.03898
Si12 0.04068 -0.27995 0.03110
Sr1 0.01744 -0.00688 0.00295
Sr2 -0.01744 0.00688 -0.00295
Sr3 0.01211 0.02670 -0.00378
Sr4 -0.01211 -0.02670 0.00378
Cd1 0.01389 0.03230 -0.01012
Cd2 -0.01389 -0.03230 0.01012
Pb1 0.00054 -0.07620 0.02611
Pb2 -0.00775 0.15389 -0.00080
Pb3 0.00775 -0.15389 0.00080
Pb4 -0.00054 0.07620 -0.02611
Pb5 0.02231 0.02844 0.00123
Pb6 -0.02231 -0.02844 -0.00123

strain yy -1%
stress -0.8378 -3.1366 -0.6973 0.1925 -0.0243 -0.0112
ε∞ 3.449604 3.314046 3.238321 0.025296 0.008675 0.022107
O1 -0.00885 -0.13763 -0.02123
O2 0.00885 0.13763 0.02123
O3 -0.02970 -0.01491 0.01001
O4 0.01525 0.24174 -0.20171
O5 0.03430 -0.05134 -0.00559
O6 0.02970 0.01491 -0.01001
O7 -0.00115 -0.02633 -0.02647
O8 -0.05607 0.05303 0.01423
O9 -0.04464 0.27642 -0.08883
O10 0.04464 -0.27642 0.08883
O11 0.01952 0.32765 -0.06932
O12 -0.00038 -0.00008 0.01987
O13 -0.01060 0.05953 0.02384
O14 -0.00315 0.04422 0.00868
O15 0.00241 -0.04300 0.00361
O16 -0.01525 -0.24174 0.20171
O17 0.00038 0.00008 -0.01987
O18 -0.01605 -0.34158 0.08043
O19 -0.00787 -0.12990 -0.02051
O20 0.00787 0.12990 0.02051
O21 -0.05318 -0.06256 -0.02431
O22 -0.00680 0.26191 -0.18547
O23 0.05607 -0.05303 -0.01423
O24 0.05318 0.06256 0.02431
O25 0.00315 -0.04422 -0.00868
O26 -0.03430 0.05134 0.00559
O27 -0.02663 0.33627 -0.06555
O28 0.02663 -0.33627 0.06555
O29 0.01605 0.34158 -0.08043
O30 0.00654 0.01417 0.02592
O31 -0.00241 0.04300 -0.00361
O32 0.00115 0.02633 0.02647
O33 0.01060 -0.05953 -0.02384
O34 0.00680 -0.26191 0.18547
O35 -0.00654 -0.01417 -0.02592
O36 -0.01952 -0.32765 0.06932
Si1 -0.03138 -0.33966 0.04582
Si2 0.04493 -0.31884 0.03717
Si3 -0.00264 -0.11190 0.21983
Si4 0.00264 0.11190 -0.21983
Si5 0.01805 0.27567 -0.08747
Si6 -0.04437 0.28309 -0.06891
Si7 -0.01805 -0.27567 0.08747
Si8 0.04437 -0.28309 0.06891
Si9 0.00737 -0.08086 0.20567
Si10 -0.00737 0.08086 -0.20567
Si11 0.03138 0.33966 -0.04582
Si12 -0.04493 0.31884 -0.03717
Sr1 -0.02026 0.00622 -0.00196
Sr2 0.02026 -0.00622 0.00196
Sr3 -0.01402 -0.02719 0.00389
Sr4 0.01402 0.02719 -0.00389
Cd1 -0.01555 -0.03171 0.01256
Cd2 0.01555 0.03171 -0.01256
Pb1 -0.00123 0.08612 -0.02829
Pb2 0.00897 -0.16940 -0.00130
Pb3 -0.00897 0.16940 0.00130
Pb4 0.00123 -0.08612 0.02829
Pb5 -0.02647 -0.02854 -0.00414
Pb6 0.02647 0.02854 0.00414

strain zz +1%
stress 0.7994 0.6592 3.0330 -0.1407 -0.0155 0.0327
ε∞ 3.445728 3.311737 3.234140 0.021579 0.009225 0.023023
O1 0.01485 0.02718 0.11051
O2 -0.01485 -0.02718 -0.11051
O3 0.09725 0.04164 0.12168
O4 -0.00444 -0.12955 0.10903
O5 -0.07471 0.05490 0.11819
O6 -0.09725 -0.04164 -0.12168
O7 0.05103 0.03495 -0.45220
O8 0.06675 -0.05134 -0.12136
O9 0.02641 -0.00078 0.08032
O10 -0.02641 0.00078 -0.08032
O11 -0.03035 0.01742 0.06800
O12 0.00625 0.05568 0.47852
O13 0.02255 -0.07838 0.44571
O14 -0.05187 -0.07853 0.46059
O15 -0.03826 0.08172 -0.46565
O16 0.00444 0.12955 -0.10903
O17 -0.00625 -0.05568 -0.47852
O18 0.02895 -0.00742 -0.07014
O19 0.00723 0.02689 0.10293
O20 -0.00723 -0.02689 -0.10293
O21 0.08705 0.05947 0.10740
O22 0.00297 -0.13845 0.11715
O23 -0.06675 0.05134 0.12136
O24 -0.08705 -0.05947 -0.10740
O25 0.05187 0.07853 -0.46059
O26 0.07471 -0.05490 -0.11819
O27 0.02803 0.02041 0.06951
O28 -0.02803 -0.02041 -0.06951
O29 -0.02895 0.00742 0.07014
O30 -0.01626 0.06465 0.46482
O31 0.03826 -0.08172 0.46565
O32 -0.05103 -0.03495 0.45220
O33 -0.02255 0.07838 -0.44571
O34 -0.00297 0.13845 -0.11715
O35 0.01626 -0.06465 -0.46482
O36 0.03035 -0.01742 -0.06800
Si1 -0.12495 -0.12053 0.29438
Si2 0.10358 -0.10472 0.30295
Si3 -0.00108 0.10744 0.30803
Si4 0.00108 -0.10744 -0.30803
Si5 0.12492 0.08427 -0.29506
Si6 -0.08125 0.08490 -0.30677
Si7 -0.12492 -0.08427 0.29506
Si8 0.08125 -0.08490 0.30677
Si9 -0.01920 0.13901 0.29326
Si10 0.01920 -0.13901 -0.29326
Si11 0.12495 0.12053 -0.29438
Si12 -0.10358 0.10472 -0.30295
Sr1 0.00243 -0.00641 0.00625
Sr2 -0.00243 0.00641 -0.00625
Sr3 -0.00666 -0.02077 0.01745
Sr4 0.00666 0.02077 -0.01745
Cd1 -0.01569 -0.00629 0.02071
Cd2 0.01569 0.00629 -0.02071
Pb1 0.01282 -0.01722 0.06852
Pb2 -0.00319 0.01903 -0.07512
Pb3 0.00319 -0.01903 0.07512
Pb4 -0.01282 0.01722 -0.06852
Pb5 0.04796 0.02460 -0.00395
Pb6 -0.04796 -0.02460 0.00395

strain zz -1%
stress -0.8355 -0.6951 -3.2427 0.1589 0.0178 -0.0329
ε∞ 3.447896 3.320475 3.225226 0.018195 0.008050 0.021611
O1 -0.01769 -0.02612 -0.11148
O2 0.01769 0.02612 0.11148
O3 -0.09676 -0.04302 -0.12632
O4 0.00430 0.13248 -0.11064
O5 0.07282 -0.05571 -0.12064
O6 0.09676 0.04302 0.12632
O7 -0.05814 -0.03834 0.49647
O8 -0.06425 0.05210 0.12429
O9 -0.02614 0.00117 -0.08046
O10 0.02614 -0.00117 0.08046
O11 0.02984 -0.01831 -0.06650
O12 -0.00656 -0.06139 -0.52823
O13 -0.02605 0.08546 -0.48989
O14 0.05902 0.08743 -0.50375
O15 0.04305 -0.09107 0.51000
O16 -0.00430 -0.13248 0.11064
O17 0.00656 0.06139 0.52823
O18 -0.02705 0.00575 0.06987
O19 -0.00813 -0.02627 -0.10189
O20 0.00813 0.02627 0.10189
O21 -0.08683 -0.05981 -0.11129
O22 -0.00242 0.14146 -0.11858
O23 0.06425 -0.05210 -0.12429
O24 0.08683 0.05981 0.11129
O25 -0.05902 -0.08743 0.50375
O26 -0.07282 0.05571 0.12064
O27 -0.02757 -0.02063 -0.06996
O28 0.02757 0.02063 0.06996
O29 0.02705 -0.00575 -0.06987
O30 0.01723 -0.07271 -0.51301
O31 -0.04305 0.09107 -0.51000
O32 0.05814 0.03834 -0.49647
O33 0.02605 -0.08546 0.48989
O34 0.00242 -0.14146 0.11858
O35 -0.01723 0.07271 0.51301
O36 -0.02984 0.01831 0.06650
Si1 0.13535 0.13107 -0.33581
Si2 -0.11030 0.11324 -0.34651
Si3 0.00080 -0.11800 -0.35600
Si4 -0.00080 0.11800 0.35600
Si5 -0.13720 -0.08877 0.33798
Si6 0.08582 -0.08956 0.34975
Si7 0.13720 0.08877 -0.33798
Si8 -0.08582 0.08956 -0.34975
Si9 0.02032 -0.15200 -0.33899
Si10 -0.02032 0.15200 0.33899
Si11 -0.13535 -0.13107 0.33581
Si12 0.11030 -0.11324 0.34651
Sr1 -0.00151 0.00535 -0.00563
Sr2 0.00151 -0.00535 0.00563
Sr3 0.00682 0.02194 -0.02150
Sr4 -0.00682 -0.02194 0.02150
Cd1 0.01662 0.00911 -0.02243
Cd2 -0.01662 -0.00911 0.02243
Pb1 -0.01384 0.02028 -0.07457
Pb2 0.00321 -0.02195 0.08131
Pb3 -0.00321 0.02195 -0.08131
Pb4 0.01384 -0.02028 0.07457
Pb5 -0.04976 -0.02275 0.00147
Pb6 0.04976 0.02275 -0.00147

strain yz +2%
stress 0.3375 -0.4051 -0.3356 1.5803 0.0462 0.0572
ε∞ 3.449899 3.303564 3.230606 0.025788 0.008174 0.021843
O1 0.02913 0.10381 0.08386
O2 -0.02913 -0.10381 -0.08386
O3 0.14894 0.03719 0.10236
O4 0.02210 0.43544 -0.30085
O5 -0.17276 0.05887 0.13204
O6 -0.14894 -0.03719 -0.10236
O7 -0.05333 -0.03471 0.10001
O8 0.17808 -0.08293 -0.12465
O9 0.09599 0.23873 -0.03018
O10 -0.09599 -0.23873 0.03018
O11 -0.08606 0.18384 -0.01395
O12 -0.00092 0.10184 0.15522
O13 -0.04919 0.01763 -0.16199
O14 0.07046 0.05092 -0.17481
O15 0.05705 -0.05126 0.17793
O16 -0.02210 -0.43544 0.30085
O17 0.00092 -0.10184 -0.15522
O18 0.09165 -0.22434 0.02404
O19 0.01981 0.09342 0.07639
O20 -0.01981 -0.09342 -0.07639
O21 0.18262 0.10907 0.16037
O22 -0.02002 0.41559 -0.32286
O23 -0.17808 0.08293 0.12465
O24 -0.18262 -0.10907 -0.16037
O25 -0.07046 -0.05092 0.17481
O26 0.17276 -0.05887 -0.13204
O27 0.09991 0.18615 -0.00522
O28 -0.09991 -0.18615 0.00522
O29 -0.09165 0.22434 -0.02404
O30 -0.01416 0.07953 0.16610
O31 -0.05705 0.05126 -0.17793
O32 0.05333 0.03471 -0.10001
O33 0.04919 -0.01763 0.16199
O34 0.02002 -0.41559 0.32286
O35 0.01416 -0.07953 -0.16610
O36 0.08606 -0.18384 0.01395
Si1 -0.04834 -0.12411 -0.20671
Si2 0.01461 -0.09745 -0.16516
Si3 -0.02402 -0.41818 0.24577
Si4 0.02402 0.41818 -0.24577
Si5 0.07318 0.18960 0.15304
Si6 -0.02707 0.18482 0.14401
Si7 -0.07318 -0.18960 -0.15304
Si8 0.02707 -0.18482 -0.14401
Si9 0.00354 -0.38808 0.30490
Si10 -0.00354 0.38808 -0.30490
Si11 0.04834 0.12411 0.20671
Si12 -0.01461 0.09745 0.16516
Sr1 -0.01377 0.00450 -0.00307
Sr2 0.01377 -0.00450 0.00307
Sr3 0.01253 -0.04913 -0.03913
Sr4 -0.01253 0.04913 0.03913
Cd1 0.02701 -0.03331 -0.02817
Cd2 -0.02701 0.03331 0.02817
Pb1 -0.01283 0.05435 -0.05149
Pb2 0.01172 -0.02526 0.07674
Pb3 -0.01172 0.02526 -0.07674
Pb4 0.01283 -0.05435 0.05149
Pb5 0.00538 0.02206 0.02624
Pb6 -0.00538 -0.02206 -0.02624

strain yz -2%
stress -0.3721 0.3338 0.2630 -1.5659 -0.0491 -0.0588
ε∞ 3.444241 3.329717 3.228965 0.014158 0.009140 0.022876
O1 -0.03327 -0.10030 -0.08335
O2 0.03327 0.10030 0.08335
O3 -0.14964 -0.03330 -0.09697
O4 -0.02094 -0.40386 0.27734
O5 0.17056 -0.06079 -0.12795
O6 0.14964 0.03330 0.09697
O7 0.05082 0.02866 -0.10761
O8 -0.17800 0.08308 0.12315
O9 -0.09856 -0.23560 0.02416
O10 0.09856 0.23560 -0.02416
O11 0.08627 -0.18310 0.01086
O12 -0.00011 -0.10075 -0.15286
O13 0.04702 -0.00802 0.16661
O14 -0.06748 -0.04363 0.17746
O15 -0.05531 0.04365 -0.17869
O16 0.02094 0.40386 -0.27734
O17 0.00011 0.10075 0.15286
O18 -0.09064 0.21801 -0.02028
O19 -0.02085 -0.09149 -0.07378
O20 0.02085 0.09149 0.07378
O21 -0.18591 -0.10713 -0.15892
O22 0.01795 -0.38222 0.29855
O23 0.17800 -0.08308 -0.12315
O24 0.18591 0.10713 0.15892
O25 0.06748 0.04363 -0.17746
O26 -0.17056 0.06079 0.12795
O27 -0.10084 -0.18510 0.00060
O28 0.10084 0.18510 -0.00060
O29 0.09064 -0.21801 0.02028
O30 0.01481 -0.07497 -0.16510
O31 0.05531 -0.04365 0.17869
O32 -0.05082 -0.02866 0.10761
O33 -0.04702 0.00802 -0.16661
O34 -0.01795 0.38222 -0.29855
O35 -0.01481 0.07497 0.16510
O36 -0.08627 0.18310 -0.01086
Si1 0.05435 0.12413 0.20247
Si2 -0.01779 0.09290 0.15775
Si3 0.02233 0.38357 -0.22713
Si4 -0.02233 -0.38357 0.22713
Si5 -0.08369 -0.18538 -0.15595
Si6 0.02949 -0.17728 -0.13836
Si7 0.08369 0.18538 0.15595
Si8 -0.02949 0.17728 0.13836
Si9 0.00022 0.35069 -0.28635
Si10 -0.00022 -0.35069 0.28635
Si11 -0.05435 -0.12413 -0.20247
Si12 0.01779 -0.09290 -0.15775
Sr1 0.00948 -0.00367 0.00197
Sr2 -0.00948 0.00367 -0.00197
Sr3 -0.01332 0.04905 0.03918
Sr4 0.01332 -0.04905 -0.03918
Cd1 -0.02548 0.03559 0.03019
Cd2 0.02548 -0.03559 -0.03019
Pb1 0.01257 -0.05256 0.05105
Pb2 -0.01164 0.02234 -0.07411
Pb3 0.01164 -0.02234 0.07411
Pb4 -0.01257 0.05256 -0.05105
Pb5 -0.01192 -0.02455 -0.02806
Pb6 0.01192 0.02455 0.02806

strain xz +2%
stress -0.0499 0.0262 -0.0737 0.0475 1.7752 0.4219
ε∞ 3.446703 3.315541 3.231923 0.020017 0.008850 0.027157
O1 0.38839 0.00932 0.01688
O2 -0.38839 -0.00932 -0.01688
O3 0.28388 0.13966 0.23723
O4 0.00285 0.00447 0.00731
O5 0.30143 -0.14688 -0.20290
O6 -0.28388 -0.13966 -0.23723
O7 -0.11689 -0.04901 0.13505
O8 -0.26162 0.16356 0.14858
O9 0.11203 0.08759 0.06490
O10 -0.11203 -0.08759 -0.06490
O11 0.11497 -0.09316 -0.07388
O12 0.02563 -0.00292 0.00761
O13 0.11245 -0.03852 0.05091
O14 0.10748 0.07512 -0.15908
O15 -0.09411 0.06611 -0.11929
O16 -0.00285 -0.00447 -0.00731
O17 -0.02563 0.00292 -0.00761
O18 -0.09902 0.09953 0.07126
O19 0.40681 0.00460 0.00489
O20 -0.40681 -0.00460 -0.00489
O21 0.20982 0.16654 0.18791
O22 0.01029 -0.00567 -0.00362
O23 0.26162 -0.16356 -0.14858
O24 -0.20982 -0.16654 -0.18791
O25 -0.10748 -0.07512 0.15908
O26 -0.30143 0.14688 0.20290
O27 0.10987 0.11132 0.06605
O28 -0.10987 -0.11132 -0.06605
O29 0.09902 -0.09953 -0.07126
O30 0.03555 -0.01138 -0.02016
O31 0.09411 -0.06611 0.11929
O32 0.11689 0.04901 -0.13505
O33 -0.11245 0.03852 -0.05091
O34 -0.01029 0.00567 0.00362
O35 -0.03555 0.01138 0.02016
O36 -0.11497 0.09316 0.07388
Si1 -0.27768 -0.03539 -0.19622
Si2 -0.33270 0.02829 0.16420
Si3 -0.23645 -0.01987 -0.00742
Si4 0.23645 0.01987 0.00742
Si5 0.26009 0.03173 0.18363
Si6 0.33345 -0.03035 -0.09579
Si7 -0.26009 -0.03173 -0.18363
Si8 -0.33345 0.03035 0.09579
Si9 -0.19216 0.00702 -0.03342
Si10 0.19216 -0.00702 0.03342
Si11 0.27768 0.03539 0.19622
Si12 0.33270 -0.02829 -0.16420
Sr1 -0.00503 -0.00943 -0.04199
Sr2 0.00503 0.00943 0.04199
Sr3 -0.00404 0.01652 -0.01142
Sr4 0.00404 -0.01652 0.01142
Cd1 -0.01265 0.01690 -0.03969
Cd2 0.01265 -0.01690 0.03969
Pb1 0.06251 -0.00455 0.02612
Pb2 -0.05267 -0.00472 -0.00154
Pb3 0.05267 0.00472 0.00154
Pb4 -0.06251 0.00455 -0.02612
Pb5 -0.01966 -0.01299 0.03125
Pb6 0.01966 0.01299 -0.03125

strain xz -2%
stress -0.0574 -0.0657 -0.0072 -0.0477 -1.7759 -0.4236
ε∞ 3.447416 3.316816 3.226987 0.019873 0.008405 0.017556
O1 -0.39305 -0.01995 -0.02826
O2 0.39305 0.01995 0.02826
O3 -0.29949 -0.15311 -0.25301
O4 -0.00551 -0.00848 -0.00166
O5 -0.28787 0.13463 0.19014
O6 0.29949 0.15311 0.25301
O7 0.11198 0.05488 -0.13593
O8 0.25258 -0.15076 -0.13785
O9 -0.11597 -0.09402 -0.06775
O10 0.11597 0.09402 0.06775
O11 -0.11050 0.08562 0.07147
O12 -0.02879 -0.00315 0.00429
O13 -0.11548 0.03286 -0.04967
O14 -0.10203 -0.08100 0.15965
O15 0.09768 -0.06003 0.11891
O16 0.00551 0.00848 0.00166
O17 0.02879 0.00315 -0.00429
O18 0.09791 -0.09540 -0.06987
O19 -0.40844 -0.01440 -0.01578
O20 0.40844 0.01440 0.01578
O21 -0.22004 -0.18033 -0.19711
O22 -0.00684 0.00132 0.01067
O23 -0.25258 0.15076 0.13785
O24 0.22004 0.18033 0.19711
O25 0.10203 0.08100 -0.15965
O26 0.28787 -0.13463 -0.19014
O27 -0.11481 -0.11906 -0.06989
O28 0.11481 0.11906 0.06989
O29 -0.09791 0.09540 0.06987
O30 -0.03418 0.00392 0.03027
O31 -0.09768 0.06003 -0.11891
O32 -0.11198 -0.05488 0.13593
O33 0.11548 -0.03286 0.04967
O34 0.00684 -0.00132 -0.01067
O35 0.03418 -0.00392 -0.03027
O36 0.11050 -0.08562 -0.07147
Si1 0.29918 0.05614 0.21069
Si2 0.31449 -0.01092 -0.15091
Si3 0.23533 0.02836 0.01295
Si4 -0.23533 -0.02836 -0.01295
Si5 -0.28179 -0.04871 -0.19524
Si6 -0.31844 0.01444 0.08314
Si7 0.28179 0.04871 0.19524
Si8 0.31844 -0.01444 -0.08314
Si9 0.19442 -0.00075 0.03559
Si10 -0.19442 0.00075 -0.03559
Si11 -0.29918 -0.05614 -0.21069
Si12 -0.31449 0.01092 0.15091
Sr1 0.00947 0.00860 0.04403
Sr2 -0.00947 -0.00860 -0.04403
Sr3 0.00268 -0.01666 0.00876
Sr4 -0.00268 0.01666 -0.00876
Cd1 0.01427 -0.01586 0.03848
Cd2 -0.01427 0.01586 -0.03848
Pb1 -0.06615 0.01026 -0.04100
Pb2 0.05400 -0.00112 0.01516
Pb3 -0.05400 0.00112 -0.01516
Pb4 0.06615 -0.01026 0.04100
Pb5 0.01403 0.01366 -0.03269
Pb6 -0.01403 -0.01366 0.03269

strain xy +2%
stress -0.1041 -0.0160 0.0478 0.0445 0.4214 1.8939
ε∞ 3.446213 3.316445 3.230683 0.020763 0.013471 0.031944
O1 0.48106 0.00131 0.01009
O2 -0.48106 -0.00131 -0.01009
O3 0.20634 0.13655 0.13953
O4 -0.06106 -0.00143 0.01033
O5 0.24666 -0.13540 -0.14711
O6 -0.20634 -0.13655 -0.13953
O7 -0.03192 0.00221 -0.03250
O8 -0.29476 0.15950 0.17966
O9 0.11709 0.19810 0.08808
O10 -0.11709 -0.19810 -0.08808
O11 0.14471 -0.17476 -0.09531
O12 0.05422 0.00412 0.00828
O13 0.03067 0.00310 0.00076
O14 0.02794 -0.02355 0.05983
O15 -0.01262 -0.00871 0.03971
O16 0.06106 0.00143 -0.01033
O17 -0.05422 -0.00412 -0.00828
O18 -0.15762 0.16986 0.09708
O19 0.44062 -0.00031 0.00135
O20 -0.44062 0.00031 -0.00135
O21 0.27304 0.16450 0.19101
O22 -0.06781 0.00079 -0.01099
O23 0.29476 -0.15950 -0.17966
O24 -0.27304 -0.16450 -0.19101
O25 -0.02794 0.02355 -0.05983
O26 -0.24666 0.13540 0.14711
O27 0.13224 0.17414 0.09446
O28 -0.13224 -0.17414 -0.09446
O29 0.15762 -0.16986 -0.09708
O30 0.05951 -0.00355 -0.01160
O31 0.01262 0.00871 -0.03971
O32 0.03192 -0.00221 0.03250
O33 -0.03067 -0.00310 -0.00076
O34 0.06781 -0.00079 0.01099
O35 -0.05951 0.00355 0.01160
O36 -0.14471 0.17476 0.09531
Si1 -0.30446 0.07630 -0.03528
Si2 -0.29190 -0.09649 0.03759
Si3 -0.38865 0.03155 0.00555
Si4 0.38865 -0.03155 -0.00555
Si5 0.35398 -0.04626 0.06977
Si6 0.33337 0.09503 -0.07867
Si7 -0.35398 0.04626 -0.06977
Si8 -0.33337 -0.09503 0.07867
Si9 -0.39197 0.01685 0.00484
Si10 0.39197 -0.01685 -0.00484
Si11 0.30446 -0.07630 0.03528
Si12 0.29190 0.09649 -0.03759
Sr1 0.00609 0.05067 -0.01613
Sr2 -0.00609 -0.05067 0.01613
Sr3 0.03477 0.01638 0.01421
Sr4 -0.03477 -0.01638 -0.01421
Cd1 0.05768 0.01689 0.01932
Cd2 -0.05768 -0.01689 -0.01932
Pb1 -0.05712 0.00034 0.00300
Pb2 0.06187 -0.01795 -0.00556
Pb3 -0.06187 0.01795 0.00556
Pb4 0.05712 -0.00034 -0.00300
Pb5 0.01270 0.07558 -0.02478
Pb6 -0.01270 -0.07558 0.02478

strain xy -2%
stress 0.0139 -0.0623 -0.0835 -0.0715 -0.4249 -1.8897
ε∞ 3.448563 3.316897 3.228843 0.019085 0.003883 0.012758
O1 -0.48443 -0.01981 -0.02432
O2 0.48443 0.01981 0.02432
O3 -0.21610 -0.14507 -0.14812
O4 0.06046 0.00208 -0.00900
O5 -0.23614 0.12892 0.13953
O6 0.21610 0.14507 0.14812
O7 0.03183 0.00038 0.02611
O8 0.28023 -0.15077 -0.17093
O9 -0.13778 -0.21382 -0.09654
O10 0.13778 0.21382 0.09654
O11 -0.12467 0.16068 0.08798
O12 -0.05536 -0.00598 -0.00318
O13 -0.03204 -0.00732 0.00526
O14 -0.02832 0.02114 -0.05333
O15 0.01103 0.01101 -0.04610
O16 -0.06046 -0.00208 0.00900
O17 0.05536 0.00598 0.00318
O18 0.13526 -0.15487 -0.09161
O19 -0.44237 -0.01571 -0.01409
O20 0.44237 0.01571 0.01409
O21 -0.28616 -0.17375 -0.19974
O22 0.06852 -0.00272 0.01317
O23 -0.28023 0.15077 0.17093
O24 0.28616 0.17375 0.19974
O25 0.02832 -0.02114 0.05333
O26 0.23614 -0.12892 -0.13953
O27 -0.15368 -0.18890 -0.10279
O28 0.15368 0.18890 0.10279
O29 -0.13526 0.15487 0.09161
O30 -0.05965 0.00003 0.01437
O31 -0.01103 -0.01101 0.04610
O32 -0.03183 -0.00038 -0.02611
O33 0.03204 0.00732 -0.00526
O34 -0.06852 0.00272 -0.01317
O35 0.05965 -0.00003 -0.01437
O36 0.12467 -0.16068 -0.08798
Si1 0.30551 -0.07005 0.04930
Si2 0.29112 0.09950 -0.02407
Si3 0.38816 0.00625 0.01394
Si4 -0.38816 -0.00625 -0.01394
Si5 -0.35873 0.03787 -0.08864
Si6 -0.33180 -0.10138 0.05952
Si7 0.35873 -0.03787 0.08864
Si8 0.33180 0.10138 -0.05952
Si9 0.38748 0.02530 0.01179
Si10 -0.38748 -0.02530 -0.01179
Si11 -0.30551 0.07005 -0.04930
Si12 -0.29112 -0.09950 0.02407
Sr1 -0.01019 -0.05192 0.01706
Sr2 0.01019 0.05192 -0.01706
Sr3 -0.03700 -0.02113 -0.01379
Sr4 0.03700 0.02113 0.01379
Cd1 -0.05869 -0.02055 -0.01504
Cd2 0.05869 0.02055 0.01504
Pb1 0.05641 0.00066 -0.00563
Pb2 -0.06112 0.01775 0.00740
Pb3 0.06112 -0.01775 -0.00740
Pb4 -0.05641 -0.00066 0.00563
Pb5 -0.01831 -0.07353 0.02344
Pb6 0.01831 0.07353 -0.02344
```

For the strain xx, ε∞ xx has the slope (3.451708 − 3.442237)/0.02 = 0.4736. The slope of the inverse is −ε∞⁻¹ (slope) ε∞⁻¹. Here and for the indices, ε∞ is the unstrained one of the permittivity's run, from a mesh of 3×2×2, whose xx, yy, zz, yz, xz and xy are 3.4478, 3.3229, 3.2309, 0.0197, 0.0086, 0.0212. With the light's pairs xx, yy, zz, yz, xz and xy as rows and the strains as columns, and averaged over the symmetry, p with the atoms held is:

```
-0.040   0.023   0.009  -0.012   0.002   0.006
 0.004  -0.021   0.040   0.060   0.003   0.002
 0.057   0.083  -0.042  -0.004  -0.012  -0.004
-0.019   0.050  -0.016  -0.027   0.000  -0.004
 0.001   0.000  -0.005   0.002  -0.001  -0.021
 0.002  -0.002  -0.006   0.002  -0.021  -0.042
```

The strain's forces shift the atoms by the inverse of the force constants times those forces, and the Raman tensors turn the shifts into a further change of ε∞, 4π/V times their product. That adds:

```
 0.121   0.092   0.145   0.000  -0.007   0.002
 0.132   0.245   0.148  -0.024   0.002  -0.008
 0.148   0.103   0.171  -0.021  -0.002   0.005
-0.004  -0.021  -0.001   0.016   0.004   0.008
 0.001   0.001  -0.003  -0.008  -0.003   0.002
 0.002   0.011   0.009  -0.005   0.001   0.017
```

So the whole tensor is:

```
 0.081   0.116   0.155  -0.012  -0.005   0.008
 0.135   0.225   0.188   0.035   0.005  -0.007
 0.204   0.186   0.129  -0.025  -0.014   0.000
-0.023   0.028  -0.017  -0.011   0.004   0.004
 0.002   0.000  -0.008  -0.006  -0.004  -0.019
 0.004   0.009   0.002  -0.003  -0.020  -0.025
```

The strain yy was repeated from a mesh of 4×3×3, which returned these values of ε∞ for its two senses:

```
3.445275 3.324027 3.222599 0.014241 0.008311 0.021681
3.450826 3.319787 3.240177 0.025134 0.008358 0.021252
```

Its largest entry is p₂₂ = 0.225. The tests of the frequencies move the ions' part by up to 0.0004, and the Raman tensors' error by up to 0.0004. That repeat moves its column by up to 0.0007. In quadrature, and rounded up, that is ±0.001. The cutoff and the size of the strains weren't tested.

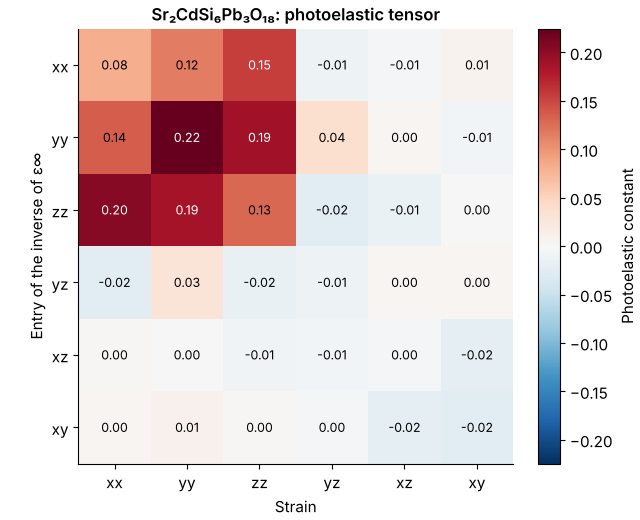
The photoelastic constants of ordering F1-1 (P-1), with the atoms free: the change of each entry of the inverse of ε∞ for each strain.

The same stresses and forces give the elastic constants in GPa, with the atoms free:

```
154.0   36.5   47.0   -4.1    2.2    1.4
 36.5  135.5   37.9   10.3    1.5    3.4
 47.0   37.9  118.5   -5.1    0.9    2.7
 -4.1   10.3   -5.1   23.8    1.0    3.3
  2.2    1.5    0.9    1.0   40.3   -8.7
  1.4    3.4    2.7    3.3   -8.7   29.9
```

Their inverse gives the strains for a pressure of 1 GPa as -0.3690, -0.4918, -0.5440, 0.0086, 0.0825, 0.1461%. Through p, ε∞ then changes by 0.02027, 0.02907 and 0.02488 along x, y and z, and over 2n that is 0.00546, 0.00797 and 0.00692 in the index for each GPa.

Sound bends light in proportion to n⁶p²/ρv³. The density ρ is 5468 kg/m³, and the speed v of a compression along each axis, taken as √(C/ρ) with that axis's own constant, is 5307, 4978 and 4655 m/s. With the light's polarisation as rows and the sound's direction as columns, the figures in 10⁻¹⁵ s³/kg are:

```
0.33  0.81  1.78
0.82  2.74  2.36
1.72  1.74  1.01
```

That leaves out the coupling to shear waves along an axis of low symmetry.

The error bars are numerical, and rounded up. They leave out the functional's own error, which is usually the larger, and all effects of temperature.

These are this log's own runs. The modes and the unstrained crystal's tensors are from those of the earlier logs, whose wall times name their builds.

```
Our DFT code, r²SCAN+rVV10, the stress and forces of a strained cell: 60 atoms (P-1 at rest), 4×3×3 k-points, 500 eV, 7 s (median of 12 runs) on one NVIDIA H100 GPU
Our DFT code, r²SCAN, ε∞ of a strained cell: 60 atoms (P-1 at rest), 3×2×2 k-points, 500 eV, 84 s (median of 12 runs) on one NVIDIA H100 GPU; the unmoved cell's ε∞ took 6 s, but in a newer build
Our DFT code, r²SCAN, ε∞ of a strained cell, from a finer mesh: 60 atoms (P-1 at rest), 4×3×3 k-points, 500 eV, 3.5 min (median of 2 runs) on one NVIDIA H100 GPU
```
